# Raman spectra of a single crystal: Sr3V5F26, polymorph S2

The nominal charges in Sr3V5F26 are Sr +2, V +4 and F -1.

The modes are from r²SCAN+rVV10 with a Hubbard U of 5.04 eV on V, and the response to a field from HSE06, in our DFT code. The log of the vibrations tells of the spins and the U.

A single crystal shows a mode's Raman tensor entry by entry. With the laser polarised along i and the analyser along j, a line's area goes as the square of the entry ij, summed over a degenerate mode's partners, times (ν₀ − ν)⁴ (n + 1)/ν, as in a powder. The tensors are those calculated for the Raman spectrum, in the Cartesian axes of the relaxed cell, and are printed in its log.

The largest area is that of the mode at 682 cm⁻¹ (A) in the geometry zz, where the squared entry is 2.5313 Å⁴/amu. With that as 100, at 532 nm and 300 K, the areas are:

| cm⁻¹ | Symmetry | xx | yy | zz | yz | xz | xy |
| --- | --- | --- | --- | --- | --- | --- | --- |
| 38.1 | A | 2.2 | 1.0 | 6.8 | 0.4 | 0.3 | 1.6 |
| 45.4 | A | 27.9 | 3.3 | 0.1 | 0.2 | 0.1 | 0.6 |
| 57.0 | A | 1.0 | 0.7 | 1.2 | 0.5 | 2.0 | 3.8 |
| 63.1 | A | 2.1 | 0.2 | 0.1 | 0.1 | 0.0 | 0.3 |
| 67.6 | A | 0.6 | 5.5 | 2.3 | 0.4 | 0.0 | 2.3 |
| 75.2 | A | 1.9 | 0.7 | 0.0 | 4.7 | 11.4 | 3.3 |
| 79.6 | A | 16.2 | 3.2 | 2.2 | 0.1 | 0.2 | 1.9 |
| 86.4 | A | 1.6 | 13.4 | 0.2 | 0.0 | 0.0 | 1.4 |
| 87.6 | A | 0.3 | 1.9 | 0.3 | 0.4 | 0.0 | 0.4 |
| 93.0 | A | 2.6 | 2.1 | 0.0 | 0.0 | 2.7 | 10.4 |
| 95.5 | A | 1.3 | 0.1 | 0.2 | 0.1 | 0.0 | 3.2 |
| 98.2 | A | 12.1 | 0.4 | 0.7 | 3.0 | 1.4 | 0.1 |
| 102.2 | A | 6.6 | 0.0 | 1.3 | 2.4 | 0.4 | 0.0 |
| 105.3 | A | 0.4 | 4.8 | 9.4 | 3.8 | 0.8 | 1.9 |
| 111.0 | A | 1.1 | 0.4 | 0.2 | 0.2 | 2.8 | 0.1 |
| 114.3 | A | 0.6 | 6.1 | 0.1 | 0.0 | 0.1 | 0.0 |
| 117.1 | A | 3.8 | 0.3 | 2.7 | 0.1 | 0.4 | 2.9 |
| 117.7 | A | 0.9 | 0.1 | 0.0 | 0.1 | 1.6 | 0.1 |
| 120.7 | A | 0.1 | 0.4 | 4.1 | 0.2 | 1.5 | 0.0 |
| 131.2 | A | 3.4 | 0.3 | 0.5 | 3.5 | 1.8 | 0.1 |
| 135.0 | A | 0.2 | 2.7 | 0.0 | 1.5 | 0.0 | 0.0 |
| 138.6 | A | 0.1 | 3.8 | 0.1 | 0.5 | 1.2 | 0.0 |
| 139.9 | A | 2.1 | 0.4 | 0.5 | 0.0 | 0.2 | 0.3 |
| 146.4 | A | 0.0 | 0.0 | 2.9 | 0.4 | 0.5 | 0.1 |
| 148.1 | A | 1.1 | 2.3 | 0.6 | 0.8 | 0.4 | 1.1 |
| 149.4 | A | 1.2 | 0.5 | 0.0 | 0.0 | 1.8 | 0.2 |
| 152.6 | A | 1.9 | 0.5 | 0.3 | 0.0 | 0.4 | 1.4 |
| 158.8 | A | 1.7 | 0.6 | 2.5 | 1.5 | 0.2 | 0.2 |
| 160.4 | A | 0.5 | 0.5 | 0.1 | 0.1 | 0.7 | 0.4 |
| 163.6 | A | 0.0 | 1.5 | 1.3 | 0.6 | 0.9 | 0.2 |
| 168.8 | A | 0.0 | 15.4 | 2.5 | 0.5 | 0.6 | 0.0 |
| 169.9 | A | 5.4 | 8.6 | 0.0 | 0.0 | 2.3 | 5.2 |
| 172.4 | A | 1.3 | 0.8 | 1.3 | 0.3 | 0.5 | 4.2 |
| 176.1 | A | 1.3 | 1.2 | 5.2 | 0.1 | 0.0 | 0.0 |
| 183.3 | A | 4.2 | 0.9 | 0.0 | 0.0 | 0.2 | 0.0 |
| 188.3 | A | 0.1 | 0.0 | 11.4 | 0.2 | 2.3 | 0.0 |
| 192.9 | A | 0.4 | 0.7 | 1.5 | 2.8 | 0.0 | 0.3 |
| 195.3 | A | 2.1 | 7.3 | 12.7 | 0.0 | 0.4 | 0.3 |
| 204.6 | A | 3.7 | 16.4 | 0.1 | 3.8 | 1.9 | 6.3 |
| 210.9 | A | 0.7 | 6.3 | 34.8 | 0.7 | 6.4 | 8.9 |
| 214.5 | A | 0.1 | 1.1 | 1.2 | 0.0 | 0.0 | 2.0 |
| 215.2 | A | 0.1 | 5.4 | 5.7 | 2.2 | 0.6 | 9.9 |
| 219.2 | A | 5.5 | 3.2 | 9.1 | 2.1 | 1.1 | 4.4 |
| 227.7 | A | 0.1 | 0.8 | 1.2 | 16.9 | 10.8 | 1.4 |
| 233.1 | A | 4.6 | 9.7 | 0.6 | 1.5 | 0.2 | 11.5 |
| 236.8 | A | 5.3 | 6.1 | 1.8 | 2.9 | 2.9 | 2.1 |
| 240.5 | A | 0.4 | 11.2 | 2.6 | 8.7 | 3.9 | 0.2 |
| 246.0 | A | 17.0 | 4.6 | 0.3 | 0.3 | 1.9 | 11.3 |
| 248.9 | A | 15.5 | 0.0 | 10.6 | 0.2 | 14.6 | 4.7 |
| 256.4 | A | 0.7 | 4.0 | 5.9 | 0.1 | 0.8 | 0.0 |
| 257.6 | A | 1.0 | 2.5 | 1.2 | 2.9 | 1.6 | 3.4 |
| 264.8 | A | 17.7 | 0.0 | 5.5 | 4.9 | 0.3 | 0.1 |
| 270.4 | A | 19.0 | 3.7 | 4.8 | 11.2 | 0.1 | 0.2 |
| 275.4 | A | 0.3 | 1.5 | 6.5 | 2.1 | 1.2 | 6.8 |
| 277.7 | A | 9.6 | 0.5 | 7.4 | 4.5 | 0.1 | 0.9 |
| 283.1 | A | 11.4 | 4.1 | 1.1 | 0.1 | 0.4 | 0.8 |
| 288.0 | A | 0.1 | 0.1 | 2.2 | 13.8 | 1.6 | 1.3 |
| 293.7 | A | 3.1 | 0.0 | 0.9 | 5.2 | 0.5 | 0.1 |
| 300.3 | A | 30.2 | 0.8 | 11.4 | 1.2 | 0.2 | 0.0 |
| 305.6 | A | 0.2 | 0.2 | 0.0 | 2.2 | 0.2 | 0.4 |
| 306.5 | A | 30.7 | 0.0 | 20.9 | 5.9 | 1.6 | 0.4 |
| 309.2 | A | 1.2 | 0.1 | 0.0 | 0.5 | 0.9 | 6.0 |
| 310.0 | A | 0.4 | 1.4 | 3.6 | 1.2 | 0.6 | 0.9 |
| 318.8 | A | 11.4 | 0.2 | 18.7 | 2.3 | 4.8 | 0.2 |
| 326.3 | A | 0.3 | 1.2 | 2.1 | 0.1 | 0.5 | 2.1 |
| 329.7 | A | 0.1 | 1.1 | 0.4 | 2.7 | 0.1 | 10.0 |
| 333.1 | A | 0.0 | 0.4 | 1.7 | 8.3 | 0.1 | 3.4 |
| 336.0 | A | 13.8 | 0.1 | 2.1 | 2.4 | 0.0 | 1.0 |
| 340.9 | A | 6.0 | 3.8 | 0.1 | 1.5 | 1.2 | 0.6 |
| 349.6 | A | 5.2 | 2.0 | 7.6 | 1.2 | 1.4 | 0.1 |
| 358.1 | A | 0.0 | 0.4 | 9.2 | 0.5 | 0.4 | 0.0 |
| 387.2 | A | 2.6 | 0.0 | 0.3 | 1.1 | 0.6 | 1.0 |
| 405.8 | A | 0.1 | 0.0 | 3.1 | 0.9 | 0.0 | 0.3 |
| 434.8 | A | 2.1 | 0.2 | 1.0 | 0.1 | 2.6 | 0.0 |
| 463.2 | A | 0.0 | 0.9 | 0.1 | 0.0 | 2.1 | 0.1 |
| 474.6 | A | 0.1 | 0.5 | 1.0 | 0.0 | 0.2 | 1.9 |
| 481.1 | A | 0.1 | 0.1 | 1.5 | 3.2 | 2.0 | 1.5 |
| 487.1 | A | 4.1 | 0.8 | 3.0 | 1.2 | 0.2 | 0.5 |
| 489.3 | A | 0.4 | 4.5 | 0.2 | 0.6 | 0.1 | 1.1 |
| 512.8 | A | 0.1 | 9.9 | 4.1 | 0.3 | 0.5 | 3.4 |
| 551.3 | A | 7.4 | 0.0 | 8.9 | 0.0 | 0.7 | 0.0 |
| 561.3 | A | 0.4 | 4.1 | 1.6 | 0.0 | 0.8 | 1.0 |
| 564.6 | A | 4.1 | 0.7 | 6.7 | 1.5 | 0.8 | 5.7 |
| 575.1 | A | 0.6 | 6.1 | 14.5 | 0.0 | 2.3 | 0.7 |
| 578.9 | A | 8.8 | 33.3 | 5.0 | 0.3 | 0.1 | 3.7 |
| 590.1 | A | 3.8 | 0.8 | 6.2 | 0.5 | 0.2 | 5.9 |
| 596.8 | A | 0.1 | 0.4 | 1.2 | 2.5 | 0.1 | 0.1 |
| 604.4 | A | 18.1 | 20.6 | 30.3 | 0.4 | 2.4 | 0.0 |
| 627.1 | A | 6.7 | 12.0 | 0.0 | 1.8 | 3.5 | 4.5 |
| 631.5 | A | 6.2 | 13.2 | 0.2 | 0.3 | 0.3 | 2.5 |
| 636.8 | A | 15.8 | 6.8 | 27.3 | 0.2 | 3.6 | 0.0 |
| 646.4 | A | 74.0 | 46.3 | 94.7 | 0.0 | 0.1 | 0.7 |
| 655.3 | A | 31.4 | 32.8 | 1.5 | 1.5 | 0.4 | 0.0 |
| 661.8 | A | 27.3 | 29.7 | 23.0 | 0.2 | 0.9 | 0.1 |
| 665.2 | A | 64.4 | 76.8 | 50.4 | 0.1 | 0.6 | 0.0 |
| 673.0 | A | 20.2 | 14.9 | 10.7 | 0.3 | 3.1 | 1.3 |
| 682.5 | A | 85.9 | 68.5 | 100.0 | 0.0 | 1.1 | 1.2 |
| 705.3 | A | 0.1 | 0.2 | 0.7 | 1.1 | 1.2 | 0.0 |
| 744.0 | A | 2.2 | 1.3 | 0.0 | 0.0 | 0.0 | 0.0 |

The polar modes' values are for transverse waves, and a geometry that makes a longitudinal or an oblique wave would shift them.

The Raman tensors are static ones, which hold for a laser well below the crystal's electronic transitions. On its k-mesh, r²SCAN+rVV10+U gives a gap of 3.00 eV and a smallest direct gap of 3.01 eV. The HSE06 run for the field gives a gap of 3.07 eV on its own mesh. The laser's 2.33 eV is 0.67 eV below the smallest calculated gap, where the approach to resonance can already strengthen some lines more than others.

These gaps are only a guide to where absorption starts, since semilocal functionals tend to make gaps too small, a k-mesh can miss the band edges, and excitons are left out. The modes' frequencies and symmetries don't depend on the laser, but the strengths are those of scattering far from resonance, and a spectrum measured with this laser may have different ones.

A band gap doesn't give the energies of any transitions within the d shell of V, which can lie below it. One near the laser's energy could change the lines' strengths.

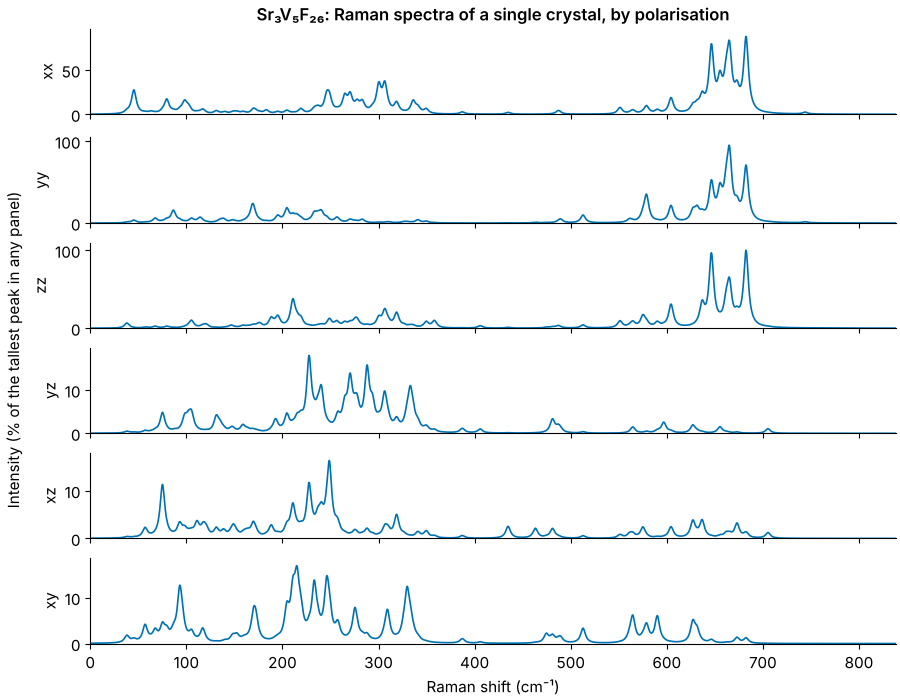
The Raman spectra of a single crystal of polymorph S2 of Sr3V5F26 at 532 nm and 300 K, with resonance left out. Each panel's two letters are the Cartesian axes along which the incoming and the scattered light are polarised, and each has its own scale. Lines are drawn 6 cm⁻¹ wide.
